# Thermal conductivity of the lattice: USb3Ir2, polymorph F1

USb3Ir2 is treated as an alloy, with no charges.

The potential here is PET-OMat (pet-omat-s v1.0.0), an open one that learned PBE and covers these elements. It has no spin–orbit coupling, and no bar covers that. U is given a mass of 238.03, and the heat and damage of radioactive decay are left out.

Phonons carry heat in two ways. Each mode travels as a particle until it is scattered, which gives κ = Σ c·v·v·τ/V from its heat capacity c, group velocity v and lifetime τ. Where branches lie closer together than their widths, heat also passes between them like a wave. That second part, the coherence, comes from the terms of the Green–Kubo formula that join two different branches at one wave vector, each weighted by a Lorentzian of their difference in frequency with the sum of their widths. It is negligible in simple crystals, but its share grows with temperature, and it can dominate in large or soft cells. Both need the modes' widths, and so the cubic part of the energy.

Polymorph F1's values are those of ordering F1-1 (C2/c, 24 atoms) alone. It stands for 100% of the weight at 300 K, which is its own and that of any other orderings that weren't calculated and are assigned to it. It is periodic, so disorder among the sites isn't included.

## Polymorph F1

The structure (24 atoms in the primitive cell) is at rest in the potential, and its harmonic constants come from a supercell of 288 atoms.

### How anharmonic it is

Six supercells were drawn at each temperature from the harmonic phonons' own distribution of displacements, with zero-point motion and without modes under 0.3 THz. The measure is the rms of the force that the harmonic constants miss, over the rms of the whole force. Perturbation theory is taken here to be rough where that passes 0.4.

| T (K) | All atoms | Sb | Ir | U |
| --- | --- | --- | --- | --- |
| 100 | 0.139 | 0.125 | 0.149 | 0.180 |
| 300 | 0.242 | 0.197 | 0.257 | 0.367 |
| 600 | 0.334 | 0.257 | 0.344 | 0.513 |

### Third-order force constants

Each atom of the primitive cell was moved by ±0.03 Å along each axis, together with each atom within 6.14 Å of it, in a supercell of 144 atoms. That took 39,312 supercells. From the force F on a third atom, Φ = −[F(+,+) − F(+,−) − F(−,+) + F(−,−)]/(4h²), where h is the step. The constants were kept for the 23,808 ordered sets of three atoms, the first in the primitive cell, that all lie within that range of one another. They should not depend on the order of the three, and averaging over the orders changed them by 16.04%. They should also sum to zero over any one atom, since moving the whole crystal costs nothing. The cut-off breaks that rule slightly, and restoring it changed them by 4.51%.

### Widths

A mode decays into two others, or merges with one, at a rate given by the golden rule, and its width is that rate over 2π. The sum runs over a mesh of 252 wave vectors, of which 128 are distinct, with tetrahedra for the conservation of energy. Natural isotopes add a width that doesn't depend on temperature. Widths here are full widths in THz, and a lifetime is τ = 1/(2π × width). These are the optical modes at Γ. The rule fails for a mode that is wider than its frequency, and overstates the isotopes' width in a flat branch.

| Mode | THz | Width at 100 K | 300 K | 600 K | From isotopes | Lifetime at 300 K (ps) |
| --- | --- | --- | --- | --- | --- | --- |
| 4 | 1.27 | 0.0170 | 0.0547 | 0.1101 | 0.0000 | 2.91 |
| 5 | 1.32 | 0.0848 | 0.2718 | 0.5471 | 0.0000 | 0.586 |
| 6 | 1.37 | 0.0339 | 0.1100 | 0.2218 | 0.0000 | 1.45 |
| 7 | 1.40 | 0.0364 | 0.1182 | 0.2382 | 0.0000 | 1.35 |
| 8 | 1.42 | 0.0415 | 0.1344 | 0.2709 | 0.0001 | 1.18 |
| 9 | 1.55 | 0.0559 | 0.1800 | 0.3624 | 0.0001 | 0.884 |
| 10 | 1.61 | 0.0275 | 0.0889 | 0.1791 | 0.0000 | 1.79 |
| 11 | 1.63 | 0.0329 | 0.1061 | 0.2137 | 0.0001 | 1.50 |
| 12 | 1.70 | 0.0066 | 0.0221 | 0.0447 | 0.0000 | 7.20 |
| 13 | 1.71 | 0.0225 | 0.0728 | 0.1466 | 0.0001 | 2.19 |
| 14 | 2.03 | 0.0206 | 0.0637 | 0.1278 | 0.0001 | 2.50 |
| 15 | 2.05 | 0.1000 | 0.3029 | 0.6064 | 0.0001 | 0.525 |
| 16 | 2.10 | 0.0265 | 0.0819 | 0.1643 | 0.0000 | 1.94 |
| 17 | 2.11 | 0.0339 | 0.1036 | 0.2077 | 0.0000 | 1.54 |
| 18 | 2.20 | 0.0176 | 0.0554 | 0.1113 | 0.0000 | 2.87 |
| 19 | 2.21 | 0.0112 | 0.0360 | 0.0725 | 0.0000 | 4.42 |
| 20 | 2.26 | 0.0672 | 0.2152 | 0.4334 | 0.0001 | 0.739 |
| 21 | 2.28 | 0.1523 | 0.4663 | 0.9348 | 0.0001 | 0.341 |
| 22 | 2.36 | 0.0316 | 0.0993 | 0.1995 | 0.0001 | 1.60 |
| 23 | 2.39 | 0.0481 | 0.1506 | 0.3026 | 0.0001 | 1.06 |
| 24 | 2.43 | 0.0419 | 0.1250 | 0.2500 | 0.0000 | 1.27 |
| 25 | 2.49 | 0.0565 | 0.1733 | 0.3474 | 0.0001 | 0.918 |
| 26 | 2.55 | 0.0482 | 0.1491 | 0.2993 | 0.0001 | 1.07 |
| 27 | 2.57 | 0.0406 | 0.1253 | 0.2514 | 0.0001 | 1.27 |
| 28 | 2.65 | 0.0406 | 0.1275 | 0.2563 | 0.0001 | 1.25 |
| 29 | 2.72 | 0.0196 | 0.0605 | 0.1215 | 0.0001 | 2.63 |
| 30 | 2.73 | 0.0201 | 0.0625 | 0.1256 | 0.0001 | 2.54 |
| 31 | 2.92 | 0.0200 | 0.0634 | 0.1277 | 0.0001 | 2.50 |
| 32 | 2.97 | 0.0833 | 0.2564 | 0.5143 | 0.0002 | 0.620 |
| 33 | 3.05 | 0.0506 | 0.1505 | 0.3008 | 0.0001 | 1.06 |
| 34 | 3.06 | 0.0484 | 0.1442 | 0.2882 | 0.0001 | 1.10 |
| 35 | 3.44 | 0.0630 | 0.1872 | 0.3742 | 0.0001 | 0.850 |
| 36 | 3.45 | 0.0629 | 0.1868 | 0.3735 | 0.0001 | 0.851 |
| 37 | 3.77 | 0.0459 | 0.1402 | 0.2809 | 0.0001 | 1.13 |
| 38 | 3.78 | 0.0546 | 0.1640 | 0.3283 | 0.0002 | 0.969 |
| 39 | 3.79 | 0.0716 | 0.2137 | 0.4273 | 0.0002 | 0.744 |
| 40 | 3.82 | 0.0526 | 0.1588 | 0.3180 | 0.0002 | 1.00 |
| 41 | 3.84 | 0.0508 | 0.1518 | 0.3037 | 0.0002 | 1.05 |
| 42 | 3.89 | 0.0813 | 0.2447 | 0.4898 | 0.0002 | 0.650 |
| 43 | 4.51 | 0.0385 | 0.1105 | 0.2200 | 0.0007 | 1.43 |
| 44 | 4.53 | 0.0220 | 0.0638 | 0.1271 | 0.0004 | 2.48 |
| 45 | 4.61 | 0.0588 | 0.1667 | 0.3316 | 0.0013 | 0.947 |
| 46 | 4.74 | 0.0216 | 0.0614 | 0.1223 | 0.0017 | 2.52 |
| 47 | 4.77 | 0.0606 | 0.1730 | 0.3443 | 0.0007 | 0.916 |
| 48 | 4.79 | 0.1181 | 0.3333 | 0.6626 | 0.0007 | 0.477 |
| 49 | 4.87 | 0.0213 | 0.0606 | 0.1206 | 0.0014 | 2.57 |
| 50 | 4.96 | 0.0276 | 0.0771 | 0.1532 | 0.0040 | 1.96 |
| 51 | 4.97 | 0.0341 | 0.0950 | 0.1886 | 0.0032 | 1.62 |
| 52 | 5.01 | 0.0328 | 0.0922 | 0.1833 | 0.0019 | 1.69 |
| 53 | 5.02 | 0.0398 | 0.1124 | 0.2235 | 0.0029 | 1.38 |
| 54 | 5.15 | 0.0399 | 0.1100 | 0.2181 | 0.0010 | 1.43 |
| 55 | 5.18 | 0.0470 | 0.1302 | 0.2582 | 0.0005 | 1.22 |
| 56 | 5.21 | 0.0213 | 0.0592 | 0.1176 | 0.0005 | 2.66 |
| 57 | 5.22 | 0.0209 | 0.0581 | 0.1153 | 0.0007 | 2.71 |
| 58 | 5.32 | 0.0132 | 0.0370 | 0.0735 | 0.0027 | 4.01 |
| 59 | 5.37 | 0.0214 | 0.0587 | 0.1164 | 0.0007 | 2.68 |
| 60 | 5.37 | 0.0167 | 0.0458 | 0.0908 | 0.0006 | 3.43 |
| 61 | 5.57 | 0.0245 | 0.0668 | 0.1323 | 0.0007 | 2.36 |
| 62 | 5.58 | 0.0338 | 0.0919 | 0.1819 | 0.0007 | 1.72 |
| 63 | 5.68 | 0.0161 | 0.0437 | 0.0864 | 0.0011 | 3.56 |
| 64 | 5.68 | 0.0153 | 0.0415 | 0.0821 | 0.0011 | 3.74 |
| 65 | 5.74 | 0.0198 | 0.0543 | 0.1076 | 0.0024 | 2.81 |
| 66 | 5.82 | 0.0245 | 0.0666 | 0.1319 | 0.0018 | 2.33 |
| 67 | 6.20 | 0.0202 | 0.0546 | 0.1079 | 0.0021 | 2.81 |
| 68 | 6.21 | 0.0183 | 0.0491 | 0.0970 | 0.0026 | 3.08 |
| 69 | 6.27 | 0.0182 | 0.0490 | 0.0969 | 0.0020 | 3.12 |
| 70 | 6.28 | 0.0156 | 0.0419 | 0.0828 | 0.0140 | 2.85 |
| 71 | 6.28 | 0.0179 | 0.0479 | 0.0948 | 0.0084 | 2.83 |
| 72 | 6.29 | 0.0150 | 0.0405 | 0.0801 | 0.0118 | 3.04 |

Over the whole mesh at 300 K, with the branches numbered by frequency and the means weighted by heat capacity:

| Branch | Mean THz | Heat capacity (kJ/(m³ K)) | Mean speed (km/s) | Mean width (THz) | Particle conductivity (mW/(m K)) |
| --- | --- | --- | --- | --- | --- |
| 1 | 0.90 | 25.9 | 0.885 | 0.1601 | 47.8 |
| 2 | 0.96 | 25.9 | 0.897 | 0.1148 | 45.9 |
| 3 | 1.14 | 25.9 | 0.607 | 0.1621 | 44.4 |
| 4 | 1.24 | 26.0 | 0.370 | 0.1321 | 1.8 |
| 5 | 1.37 | 25.9 | 0.378 | 0.1127 | 3.6 |
| 6 | 1.44 | 25.9 | 0.391 | 0.1023 | 3.5 |
| 7 | 1.50 | 25.9 | 0.318 | 0.0913 | 2.0 |
| 8 | 1.55 | 25.9 | 0.404 | 0.0777 | 5.0 |
| 9 | 1.61 | 25.9 | 0.368 | 0.0866 | 3.2 |
| 10 | 1.66 | 25.9 | 0.390 | 0.0737 | 4.5 |
| 11 | 1.71 | 25.9 | 0.433 | 0.0731 | 5.5 |
| 12 | 1.77 | 25.9 | 0.410 | 0.0713 | 4.4 |
| 13 | 1.83 | 25.9 | 0.441 | 0.0757 | 5.7 |
| 14 | 1.90 | 25.8 | 0.464 | 0.0899 | 4.6 |
| 15 | 1.98 | 25.8 | 0.406 | 0.1072 | 3.2 |
| 16 | 2.04 | 25.8 | 0.428 | 0.1087 | 3.6 |
| 17 | 2.08 | 25.8 | 0.400 | 0.1229 | 3.4 |
| 18 | 2.14 | 25.8 | 0.369 | 0.1187 | 2.1 |
| 19 | 2.20 | 25.8 | 0.287 | 0.1211 | 1.4 |
| 20 | 2.24 | 25.8 | 0.337 | 0.1207 | 1.8 |
| 21 | 2.29 | 25.8 | 0.360 | 0.1215 | 2.0 |
| 22 | 2.34 | 25.7 | 0.382 | 0.1155 | 2.4 |
| 23 | 2.38 | 25.7 | 0.403 | 0.1268 | 2.4 |
| 24 | 2.45 | 25.7 | 0.508 | 0.1505 | 3.5 |
| 25 | 2.51 | 25.7 | 0.423 | 0.1786 | 2.0 |
| 26 | 2.57 | 25.7 | 0.425 | 0.2105 | 1.7 |
| 27 | 2.63 | 25.7 | 0.572 | 0.1836 | 3.3 |
| 28 | 2.69 | 25.6 | 0.475 | 0.1732 | 2.3 |
| 29 | 2.75 | 25.6 | 0.448 | 0.1624 | 2.2 |
| 30 | 2.81 | 25.6 | 0.506 | 0.1807 | 2.4 |
| 31 | 2.90 | 25.6 | 0.546 | 0.1734 | 3.5 |
| 32 | 2.96 | 25.6 | 0.611 | 0.1697 | 4.3 |
| 33 | 3.06 | 25.5 | 0.610 | 0.1734 | 3.4 |
| 34 | 3.15 | 25.5 | 0.738 | 0.1567 | 6.5 |
| 35 | 3.27 | 25.5 | 0.538 | 0.2152 | 2.3 |
| 36 | 3.34 | 25.4 | 0.529 | 0.1835 | 2.7 |
| 37 | 3.46 | 25.4 | 0.665 | 0.1683 | 4.9 |
| 38 | 3.52 | 25.4 | 0.695 | 0.1754 | 4.6 |
| 39 | 3.66 | 25.3 | 0.826 | 0.1610 | 7.1 |
| 40 | 3.74 | 25.3 | 0.588 | 0.1864 | 3.2 |
| 41 | 3.86 | 25.2 | 0.513 | 0.1820 | 2.6 |
| 42 | 3.92 | 25.2 | 0.512 | 0.2061 | 2.1 |
| 43 | 4.52 | 24.9 | 0.255 | 0.1635 | 0.7 |
| 44 | 4.58 | 24.9 | 0.233 | 0.1334 | 0.7 |
| 45 | 4.66 | 24.9 | 0.248 | 0.1250 | 0.8 |
| 46 | 4.73 | 24.8 | 0.172 | 0.0981 | 0.5 |
| 47 | 4.79 | 24.8 | 0.245 | 0.1352 | 0.8 |
| 48 | 4.84 | 24.8 | 0.287 | 0.1339 | 1.1 |
| 49 | 4.90 | 24.7 | 0.146 | 0.1164 | 0.3 |
| 50 | 4.92 | 24.7 | 0.174 | 0.1102 | 0.5 |
| 51 | 4.95 | 24.7 | 0.141 | 0.0989 | 0.3 |
| 52 | 4.98 | 24.7 | 0.161 | 0.0931 | 0.5 |
| 53 | 5.01 | 24.7 | 0.170 | 0.0926 | 0.7 |
| 54 | 5.07 | 24.7 | 0.328 | 0.0913 | 2.2 |
| 55 | 5.14 | 24.6 | 0.431 | 0.0902 | 3.1 |
| 56 | 5.25 | 24.6 | 0.381 | 0.1016 | 2.1 |
| 57 | 5.29 | 24.5 | 0.363 | 0.0924 | 2.4 |
| 58 | 5.35 | 24.5 | 0.285 | 0.0774 | 1.7 |
| 59 | 5.41 | 24.5 | 0.242 | 0.0849 | 1.1 |
| 60 | 5.46 | 24.4 | 0.189 | 0.0842 | 0.9 |
| 61 | 5.57 | 24.4 | 0.457 | 0.0500 | 8.6 |
| 62 | 5.66 | 24.3 | 0.456 | 0.0464 | 7.4 |
| 63 | 5.74 | 24.3 | 0.375 | 0.0486 | 4.8 |
| 64 | 5.79 | 24.3 | 0.372 | 0.0476 | 4.4 |
| 65 | 5.89 | 24.2 | 0.279 | 0.0500 | 2.4 |
| 66 | 5.93 | 24.2 | 0.278 | 0.0496 | 2.5 |
| 67 | 6.11 | 24.1 | 0.257 | 0.0530 | 1.8 |
| 68 | 6.13 | 24.1 | 0.219 | 0.0523 | 1.4 |
| 69 | 6.22 | 24.0 | 0.158 | 0.0497 | 0.8 |
| 70 | 6.24 | 24.0 | 0.157 | 0.0506 | 0.8 |
| 71 | 6.28 | 24.0 | 0.078 | 0.0569 | 0.2 |
| 72 | 6.29 | 23.9 | 0.063 | 0.0544 | 0.1 |

The heat capacity comes to 1.81 MJ/(m³ K), and the last column to 0.324 W/(m K). The mean mode moves at 0.40 km/s and has a width of 0.12 THz, against a mean spacing between branches of 6.32/72 = 0.088 THz. Weighted by the particle conductivity, the median speed is 0.99 km/s, the median lifetime 3.1 ps and the median mean free path 2.1 nm.

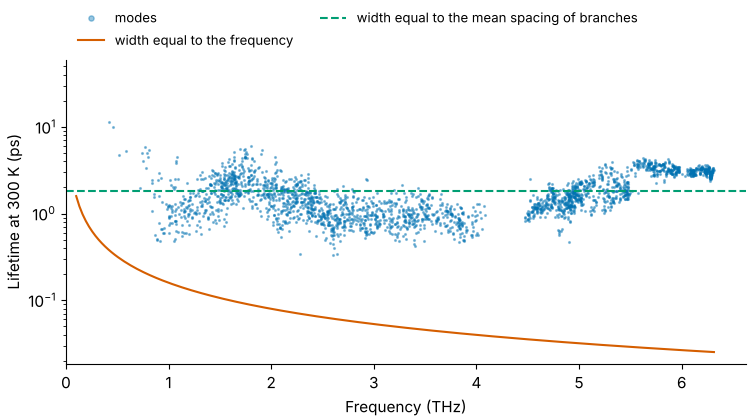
The lifetimes at 300 K of 2,500 modes of F1, picked at random from the mesh's distinct wave vectors. Modes below the dashed line overlap their neighbours, as do some above it where branches crowd. Below the solid line a mode would hardly oscillate, and none of those drawn lies there.

### The conductivity

Conductivities are in W/(m K). x, y and z are the Cartesian axes in which the conventional cell's unit vectors are a = (1.000, 0.000, 0.000), b = (0.000, 1.000, 0.000), c = (0.000, 0.000, 1.000).

| T (K) | xx | yy | zz | yz | xz | xy | Mean as particles | Mean between branches | Mean in total | Width ÷ frequency, capped at 100%, mean by heat capacity |
| --- | --- | --- | --- | --- | --- | --- | --- | --- | --- | --- |
| 50 | 1.583 | 1.782 | 2.000 | 0.032 | 0.035 | 0.022 | 1.670 | 0.118 | 1.788 | 0.9% |
| 100 | 1.026 | 1.100 | 1.195 | 0.014 | 0.014 | 0.010 | 0.894 | 0.213 | 1.107 | 1.6% |
| 150 | 0.824 | 0.870 | 0.915 | 0.009 | 0.009 | 0.007 | 0.623 | 0.246 | 0.870 | 2.3% |
| 200 | 0.708 | 0.742 | 0.765 | 0.007 | 0.007 | 0.005 | 0.478 | 0.261 | 0.738 | 3.0% |
| 300 | 0.581 | 0.604 | 0.605 | 0.005 | 0.005 | 0.004 | 0.324 | 0.272 | 0.596 | 4.4% |
| 400 | 0.512 | 0.530 | 0.520 | 0.004 | 0.004 | 0.003 | 0.245 | 0.275 | 0.520 | 5.9% |
| 500 | 0.468 | 0.483 | 0.467 | 0.003 | 0.003 | 0.003 | 0.197 | 0.276 | 0.473 | 7.3% |
| 600 | 0.438 | 0.451 | 0.430 | 0.003 | 0.003 | 0.003 | 0.164 | 0.275 | 0.440 | 8.8% |
| 750 | 0.406 | 0.417 | 0.392 | 0.003 | 0.002 | 0.002 | 0.132 | 0.273 | 0.405 | 10.9% |
| 900 | 0.383 | 0.392 | 0.365 | 0.002 | 0.002 | 0.002 | 0.110 | 0.270 | 0.380 | 13.1% |

At 300 K the principal values are 0.579, 0.599 and 0.610, and the terms between branches give 46% of the mean. From 300 to 600 K the mean goes as T to the power −0.44, where particles with a classical heat capacity would give −1. The value at 50 K hangs on few modes, and is the least sure.

With the heat capacity C, the mean conductivity gives the diffusivity κ/C, which sets how fast a change of temperature spreads, and the effusivity √(κC), which sets how much heat a surface takes up.

| T (K) | κ (W/(m K)) | C (MJ/(m³ K)) | Diffusivity (mm²/s) | Effusivity (W √s/(m² K)) |
| --- | --- | --- | --- | --- |
| 100 | 1.11 | 1.43 | 0.772 | 1260 |
| 300 | 0.596 | 1.81 | 0.329 | 1040 |
| 600 | 0.440 | 1.86 | 0.236 | 900 |

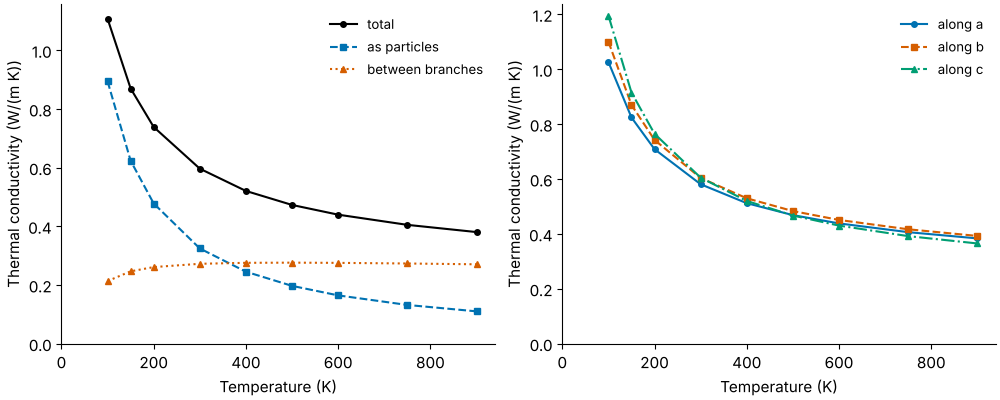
The lattice's thermal conductivity of F1, from the first run (on a mesh, with Lorentzian lines), as the mean over directions with its two parts (left), and in total along the conventional cell's axes (right).

### Which phonons carry it

| Frequency (THz) | Particle conductivity at 300 K (mW/(m K)) |
| --- | --- |
| 0.00 to 0.32 | 0.0 |
| 0.32 to 0.63 | 51.1 |
| 0.63 to 0.95 | 62.7 |
| 0.95 to 1.26 | 25.5 |
| 1.26 to 1.58 | 13.0 |
| 1.58 to 1.90 | 25.9 |
| 1.90 to 2.21 | 17.0 |
| 2.21 to 2.53 | 14.3 |
| 2.53 to 2.84 | 12.6 |
| 2.84 to 3.16 | 13.8 |
| 3.16 to 3.47 | 12.1 |
| 3.47 to 3.79 | 15.4 |
| 3.79 to 4.11 | 5.3 |
| 4.11 to 4.42 | 0.0 |
| 4.42 to 4.74 | 2.6 |
| 4.74 to 5.05 | 4.7 |
| 5.05 to 5.37 | 10.5 |
| 5.37 to 5.69 | 16.7 |
| 5.69 to 6.00 | 16.0 |
| 6.00 to 6.32 | 5.1 |

| Mean free path up to (nm) | Share of the particle conductivity |
| --- | --- |
| 0.24 | 0.9% |
| 0.48 | 6.8% |
| 0.96 | 27.0% |
| 1.9 | 47.9% |
| 3.9 | 60.5% |
| 7.7 | 66.8% |
| 15 | 78.7% |
| 31 | 94.0% |

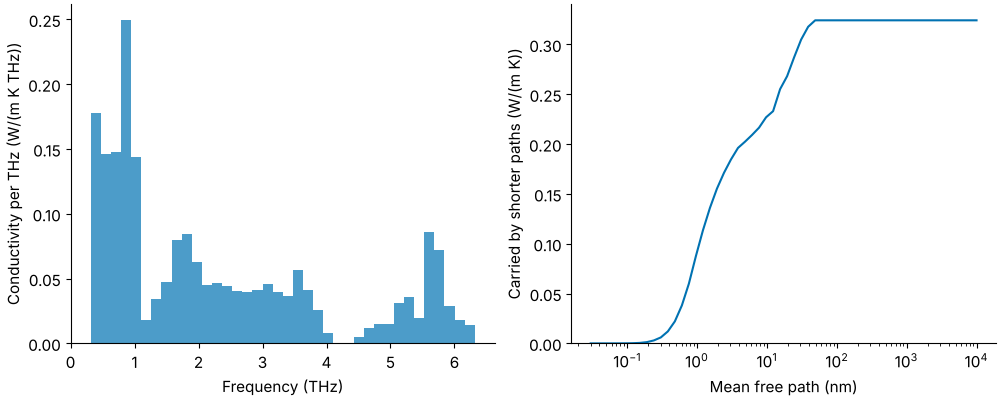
Which phonons of F1 carry the particle part of the conductivity at 300 K, by frequency (left) and accumulated over mean free path (right). Half of it comes from under 1.7 THz, and half from paths shorter than 2.1 nm.

Walls a distance L apart add a rate of about v/L to each mode. This is the mean conductivity with them, taking the terms between branches as unchanged, beside that of an isotopically pure crystal.

| T (K) | Large crystal | L = 10 nm | L = 30 nm | L = 100 nm | L = 1,000 nm | No isotopes |
| --- | --- | --- | --- | --- | --- | --- |
| 100 | 1.11 | 0.645 | 0.799 | 0.945 | 1.08 | 1.12 |
| 300 | 0.596 | 0.497 | 0.542 | 0.574 | 0.594 | 0.598 |
| 600 | 0.440 | 0.405 | 0.423 | 0.433 | 0.439 | 0.440 |

### Convergence

At 300 K, as means over directions in W/(m K):

| Run | Wave vectors | Range of the constants (Å) | As particles | Between branches | Total |
| --- | --- | --- | --- | --- | --- |
| Main | 252 | 6.14 | 0.324 | 0.272 | 0.596 |
| Coarser mesh | 125 | 6.14 | 0.300 | 0.272 | 0.572 |
| Coarser mesh and shorter range | 125 | 5.03 | 0.338 | 0.271 | 0.610 |

The runs' differences give an error bar on the mean at 300 K. Where the finer mesh gives more, what a mesh misses is taken to go as its spacing.

| Source | Arithmetic | Change (W/(m K)) |
| --- | --- | --- |
| Mesh, carried on to an endless one | (0.596 − 0.572)/(∛(252/125) − 1) | 0.091 |
| Range of the constants | 0.610 − 0.572 | 0.038 |

The root of the sum of their squares is 0.099 W/(m K).

A finite mesh misses the longest sound waves, and relaxation times treat collisions that keep the crystal momentum as if they resisted the flow. Both tend to make the value too low, and leaving out four-phonon scattering and defects makes it too high.

## The polymorph's values

At 300 K the mean is 0.60 ± 0.10 W/(m K). That bar is the mean's alone, and covers the mesh and the range of the third-order constants, but those constants weren't tested against DFT for F1. It doesn't cover the harmonic supercell's size, four-phonon scattering, the shift of frequencies with temperature or defects, which may matter more.

At 300 K F1 conducts 0.581, 0.604 and 0.605 W/(m K) along its conventional axes a, b and c. Half of its particle part comes from mean free paths under 2.1 nm, and grains of 30 nm would bring the mean down to 0.542 W/(m K).

A screw axis or glide plane pairs bands on the zone's faces. Where the mesh has points there, their heat can be counted as coherence, so that share may be too high and the particle part too low. The total is hardly affected, but the figures for grains and free paths rest on the particle part. This is the lattice's part alone. If it is a metal, as in the DFT that relaxed it, the electrons carry heat too and scatter the phonons, and both are left out. As relaxed in the potential, F1 has only the symmetry P1 within the tolerance used, so tensors' entries that DFT's C2/c forbids, and small differences between its equal sites, shouldn't be trusted. This potential isn't exactly invariant under rotation, so that need not be a real distortion. The potential has no spins, so magnetic order, its heat capacity and its coupling to the lattice are left out. For U in F1 51% of the rms force isn't harmonic at 600 K, so that element's motion is rough from there. The values are for a perfect crystal, and assume that the phase survives at each temperature.




Further known sources of error: the mesh of k-points or wave vectors.